# Inelastic neutron scattering: LiErAlPbBr9, polymorph F1

The nominal charges in LiErAlPbBr9 are Li +1, Er +3, Al +3, Pb +2 and Br -1.

The phonons here are calculated in the learned interatomic potential that was used for the structure search.

A neutron that creates a phonon loses that phonon's energy, so the scattering at each momentum transfer Q maps the spectrum. For one mode of angular frequency ω and eigenvector e, the strength is |Σ b·exp(−Q·U·Q/2)·(Q·e)/√m|²·(n + 1)·ħ/(2ω). Σ runs over the primitive cell's N atoms, b is the natural element's coherent scattering length in pymatgen's table, U the atom's mean square displacement, m its mass and n the mode's occupation. The dynamical matrix is taken at Q with the atoms' positions in its phases, so e already holds the phase factor through which the atoms interfere. S(Q, E) is the sum of the strengths in an energy bin, averaged over the directions of Q, and divided by N and by the bin's width. Modes under 0.1 THz are left out.

Polymorph F1's values are those of ordering F1-1 (P1, 26 atoms) alone. It stands for 100% of the weight at 300 K, which is its own and that of any other orderings that weren't calculated and are assigned to it. It is periodic, so disorder among the sites isn't included.

## Polymorph F1

The phonons are the learned potential's, from a supercell of 208 atoms. In each of 40 shells of Q, 0.25 1/Å thick, 100 vectors were drawn at random. The table gives S(Q, E) in thousandths of fm² per meV and atom, averaged over ranges of Q in 1/Å. Empty rows are skipped. Below the optical modes the scattering comes from few of the vectors, and is the least sure. Warming fills the low modes, but its thermal factor also weakens every one-phonon line, so the warm spectrum can lie under the cold one at high energies.

| Energy (meV) | 20 K, Q 0 to 2 | 20 K, Q 2 to 4 | 20 K, Q 4 to 6 | 20 K, Q 6 to 8 | 20 K, Q 8 to 10 | 300 K, Q 2 to 10 |
| --- | --- | --- | --- | --- | --- | --- |
| 0.0 to 1.5 | 9.0 | 72.5 | 178.1 | 228.6 | 481.6 | 770.8 |
| 1.5 to 2.9 | 12.5 | 138.7 | 330.9 | 541.5 | 848.0 | 1043.7 |
| 2.9 to 4.4 | 14.7 | 134.2 | 319.6 | 596.4 | 874.2 | 829.0 |
| 4.4 to 5.9 | 14.1 | 116.6 | 285.8 | 501.2 | 757.2 | 527.0 |
| 5.9 to 7.3 | 14.1 | 110.6 | 272.5 | 490.7 | 709.4 | 420.1 |
| 7.3 to 8.8 | 10.4 | 73.0 | 184.5 | 328.2 | 484.3 | 241.9 |
| 8.8 to 10.3 | 7.2 | 53.4 | 134.9 | 247.3 | 355.1 | 164.5 |
| 10.3 to 11.7 | 4.3 | 32.6 | 88.4 | 151.2 | 229.7 | 91.3 |
| 11.7 to 13.2 | 3.5 | 22.1 | 58.1 | 105.4 | 149.6 | 54.7 |
| 13.2 to 14.7 | 3.8 | 31.6 | 78.0 | 138.1 | 201.2 | 66.2 |
| 14.7 to 16.1 | 2.9 | 21.8 | 52.1 | 91.1 | 142.0 | 44.9 |
| 16.1 to 17.6 | 3.7 | 23.1 | 60.3 | 105.8 | 154.8 | 53.6 |
| 17.6 to 19.1 | 1.8 | 11.0 | 28.6 | 51.2 | 72.3 | 23.3 |
| 19.1 to 20.5 | 3.2 | 17.5 | 44.1 | 76.1 | 113.1 | 35.1 |
| 20.5 to 22.0 | 1.9 | 9.1 | 24.5 | 46.1 | 62.1 | 18.9 |
| 22.0 to 23.4 | 1.7 | 8.8 | 21.4 | 34.7 | 52.7 | 15.3 |
| 23.4 to 24.9 | 0.7 | 3.6 | 8.8 | 14.6 | 21.3 | 5.7 |
| 24.9 to 26.4 | 1.5 | 8.5 | 21.8 | 41.0 | 56.2 | 13.3 |
| 27.8 to 29.3 | 0.1 | 0.5 | 0.9 | 1.4 | 1.7 | 0.4 |
| 29.3 to 30.8 | 0.3 | 2.2 | 5.3 | 7.4 | 8.6 | 2.1 |
| 30.8 to 32.2 | 0.6 | 4.1 | 8.8 | 13.9 | 16.1 | 3.8 |
| 32.2 to 33.7 | 0.2 | 1.0 | 2.2 | 3.6 | 4.2 | 1.0 |
| 33.7 to 35.2 | 0.3 | 2.0 | 4.7 | 6.9 | 8.2 | 2.0 |
| 45.4 to 46.9 | 0.3 | 1.5 | 4.4 | 7.9 | 10.3 | 2.2 |
| 46.9 to 48.4 | 0.3 | 1.3 | 4.1 | 7.4 | 9.6 | 1.9 |
| 48.4 to 49.8 | 0.4 | 1.6 | 4.7 | 9.3 | 13.0 | 2.4 |
| 49.8 to 51.3 | 0.3 | 1.1 | 3.6 | 5.7 | 7.2 | 1.6 |
| 52.8 to 54.2 | 0.2 | 0.7 | 2.5 | 3.8 | 5.4 | 1.1 |
| 54.2 to 55.7 | 0.3 | 1.3 | 4.5 | 6.5 | 9.0 | 2.0 |
| 55.7 to 57.2 | 0.1 | 0.4 | 1.2 | 2.1 | 2.9 | 0.6 |

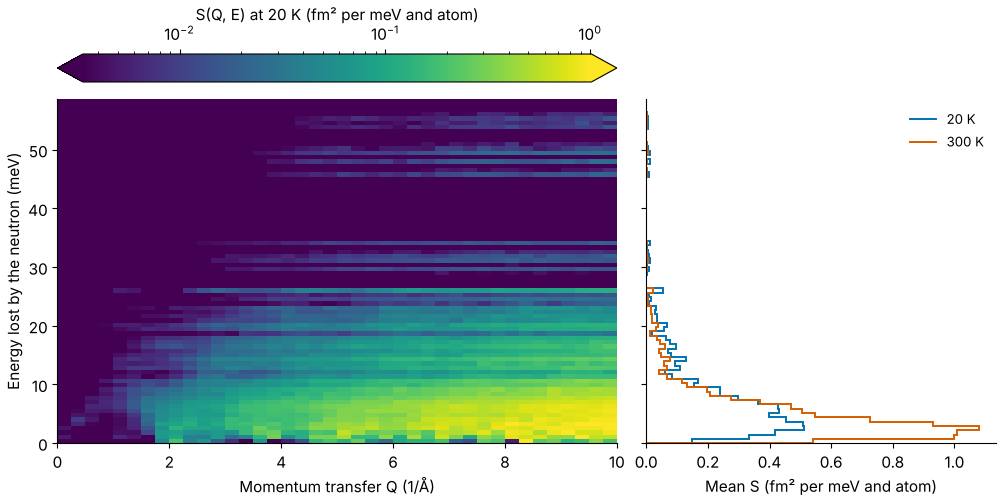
The coherent one-phonon scattering by a powder of F1 at 20 K (left, on a logarithmic scale), and its mean over Q from 2 to 10 1/Å at two temperatures (right). The speckle comes from sampling 100 vectors in each shell of Q.

These are the peaks of the mean spectrum at 20 K. A peak is a bin, 0.73 meV wide, that stands over three combined standard errors above the dip between it and any higher one. The search starts after the first bin that lies wholly above 0.1 THz, and at most the ten highest are listed.

| Energy (meV) | THz | S (fm² per meV and atom) | Standard error of S over ten batches of directions |
| --- | --- | --- | --- |
| 2.6 | 0.62 | 0.5126 | ±0.0154 |
| 5.5 | 1.33 | 0.4322 | ±0.0058 |
| 10.6 | 2.57 | 0.1677 | ±0.0024 |
| 12.8 | 3.10 | 0.1081 | ±0.0019 |
| 14.3 | 3.46 | 0.1299 | ±0.0020 |
| 16.5 | 3.99 | 0.0954 | ±0.0012 |
| 20.2 | 4.87 | 0.0667 | ±0.0011 |
| 23.1 | 5.58 | 0.0317 | ±0.0008 |
| 24.5 | 5.94 | 0.0157 | ±0.0006 |
| 26.0 | 6.29 | 0.0555 | ±0.0008 |

## Limits

As a test, six supercells were drawn from the harmonic phonons' own distribution of displacements, with zero-point motion. This is the rms force that the harmonic constants miss in them, as a share of the whole, at the first of 100, 300 and 600 K where it passes 40%. A large share need not shift an element's mean frequency much.

| T (K) | All atoms of F1 | Li | Al | Br | Er | Pb |
| --- | --- | --- | --- | --- | --- | --- |
| 300 | 32% | 59% | 25% | 33% | 25% | 33% |
| 600 | 65% | 93% | 36% | 64% | 35% | 48% |

The bars cover the sampling alone. Incoherent scattering, absorption, scattering by several phonons and the modes' widths are left out, as is which Q and E an instrument can reach. With the force constants interpolated between the supercell's own wave vectors, F1 has imaginary modes down to 0.11i THz, which are left out of any sum that meets them. At q = (−1/8, 1/16, 1/16) in the conventional cell's reciprocal axes, interpolation gives 0.11i THz, and a supercell that holds that wave vector gives 0.23 THz. So that mode is an artefact of the interpolation. In F1 65% of the rms force at 600 K isn't harmonic, so its values at that temperature and above are rough. For Li in F1 59% of the rms force isn't harmonic at 300 K, so that element's motion is rough from there. No separate long-range electric term is added to the phonons, so the splitting of longitudinal from transverse optical modes is missing at Γ and rough near it.
